# The vibrations of LaYb2Ge3F19

The nominal charges in LaYb2Ge3F19 are La +3, Yb +2, Ge +4 and F -1. These are the harmonic vibrations of its low states, in a learned interatomic potential.

## S1, at 0.0 meV/atom

Harmonic phonons, in a supercell of 100 atoms: the mean frequency is 8.72 THz and the highest 21.18 THz.
This small supercell only interpolates most wave vectors, so imaginary modes in it are weak evidence of instability. They came out at q = (0, 0.5, 0), 1.66i THz (its cell is too large to follow); q = (0, 0.5, 0.5), 1.62i THz (its cell is too large to follow); q = (0, 0, 0.5), 0.86i THz (its cell is too large to follow); q = (0.5, 0, 0), 0.62i THz (its cell is too large to follow).
On the mesh, 0.4% of the modes came out below 0.3i THz. Imaginary modes count as real in what follows.
The zero-point energy is 54.1 meV/atom. The vibrational free energy is 16.1 meV/atom at 300 K and -229.2 at 900 K, with entropies of 2.99 and 6.03 k per atom.

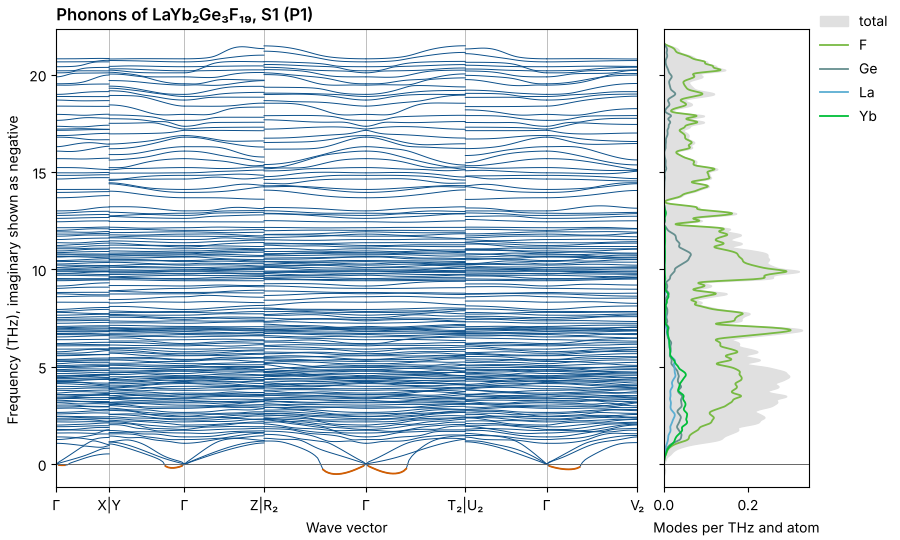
The phonon dispersion of S1, the lowest state, and its density of states by element, from finite displacements in a supercell of 800 atoms in the learned potential, with no splitting of longitudinal and transverse optical modes at Γ. A branch dips to 0.52i THz, but only where it is interpolated: at the wave vectors that the supercell holds, none is imaginary. The search's smaller supercell had given 1.66i THz at q = (0, 0.5, 0), which this one doesn't bear out. The top tenth of the frequency range, which ends near 21.5 THz, is 87% F by kinetic energy, and the lowest 15% of the modes are 49% F, 23% Yb and 19% Ge.

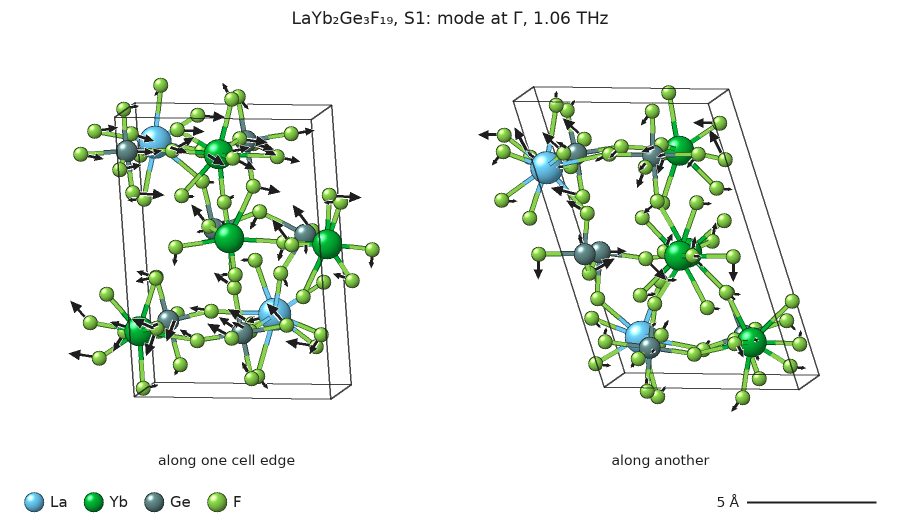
The lowest optical mode at Γ, in S1: 1.06 THz (35 cm⁻¹). By kinetic energy it is 43% F, 22% Yb, 20% Ge and 15% La. The arrows give the atoms' displacements, much enlarged and seen along two edges of the cell. Those under 15% of the largest are left out.

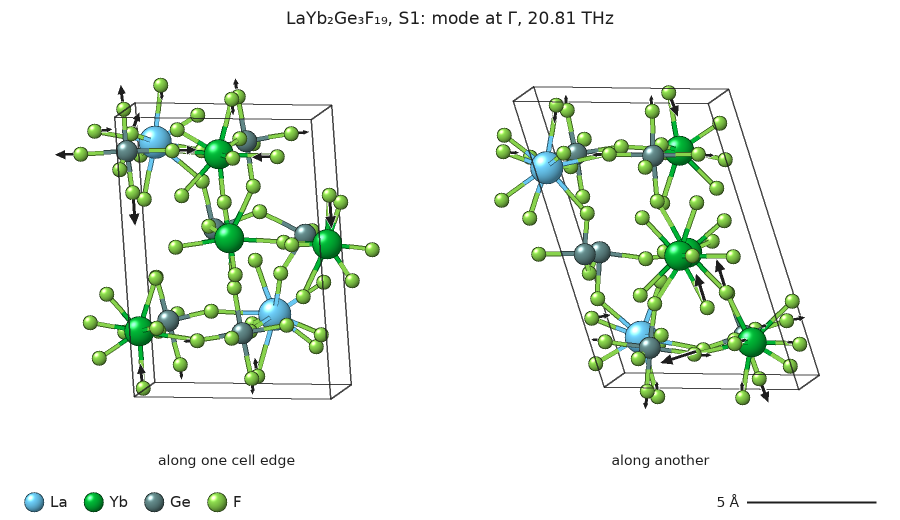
The highest mode at Γ, in S1: 20.81 THz (694 cm⁻¹). By kinetic energy it is 97% F. The arrows give the atoms' displacements, much enlarged and seen along two edges of the cell. Those under 15% of the largest are left out.

## S2, at +0.4 meV/atom

Harmonic phonons, in a supercell of 100 atoms: the mean frequency is 8.73 THz and the highest 21.34 THz.
This small supercell only interpolates most wave vectors, so imaginary modes in it are weak evidence of instability. They came out at q = (0.5, 0, 0.5), 2.31i THz (its cell is too large to follow); q = (0.5, 0, 0), 2.29i THz (its cell is too large to follow); q = (0, 0.5, 0.5), 1.50i THz (its cell is too large to follow); q = (0, 0, 0.5), 1.24i THz (its cell is too large to follow).
On the mesh, 1.4% of the modes came out below 0.3i THz. Imaginary modes count as real in what follows.
The zero-point energy is 54.3 meV/atom. The vibrational free energy is 16.7 meV/atom at 300 K and -227.7 at 900 K, with entropies of 2.97 and 6.01 k per atom.

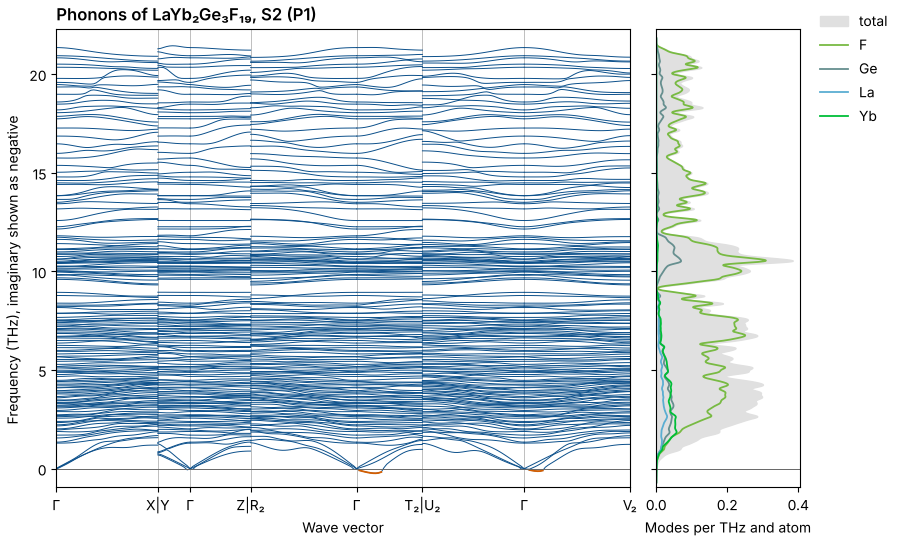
The phonon dispersion of S2, at +0.4 meV/atom, and its density of states by element, from finite displacements in a supercell of 800 atoms in the learned potential, with no splitting of longitudinal and transverse optical modes at Γ. A branch dips to 0.23i THz, but only where it is interpolated: at the wave vectors that the supercell holds, none is imaginary. The search's smaller supercell had given 2.31i THz at q = (0.5, 0, 0.5), which this one doesn't bear out. The top tenth of the frequency range, which ends near 21.4 THz, is 87% F by kinetic energy, and the lowest 15% of the modes are 48% F, 23% Yb and 18% Ge.

## S15, at +3.5 meV/atom

Harmonic phonons, in a supercell of 100 atoms: the mean frequency is 8.70 THz and the highest 21.29 THz.
This small supercell only interpolates most wave vectors, so imaginary modes in it are weak evidence of instability. They came out at q = (0, 0.5, 0.5), 1.62i THz (its cell is too large to follow); q = (0, 0.5, 0), 1.59i THz (its cell is too large to follow); q = (0, 0, 0.5), 0.49i THz (its cell is too large to follow); q = (0.5, 0, 0), 0.48i THz (its cell is too large to follow).
On the mesh, 0.4% of the modes came out below 0.3i THz. Imaginary modes count as real in what follows.
The zero-point energy is 54.0 meV/atom. The vibrational free energy is 16.3 meV/atom at 300 K and -228.6 at 900 K, with entropies of 2.98 and 6.02 k per atom.

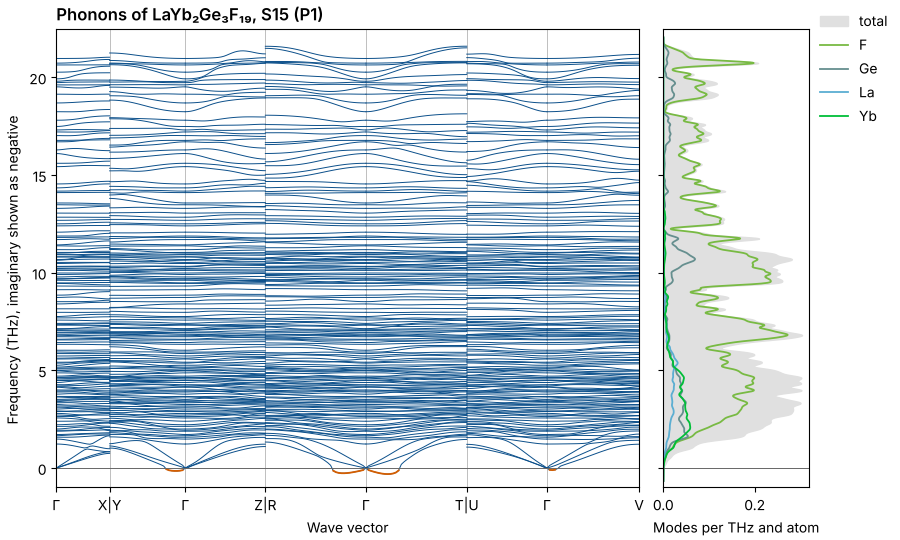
The phonon dispersion of S15, at +3.5 meV/atom, and its density of states by element, from finite displacements in a supercell of 800 atoms in the learned potential, with no splitting of longitudinal and transverse optical modes at Γ. A branch dips to 0.31i THz, but only where it is interpolated: at the wave vectors that the supercell holds, none is imaginary. The search's smaller supercell had given 1.62i THz at q = (0, 0.5, 0.5), which this one doesn't bear out. The top tenth of the frequency range, which ends near 21.6 THz, is 86% F by kinetic energy, and the lowest 15% of the modes are 50% F, 24% Yb and 19% Ge.
